# The orderings of K2NaCa6Ta6Tl2CuO24 on framework F2

The nominal charges in K2NaCa6Ta6Tl2CuO24 are K +1, Na +1, Ca +2, Ta +5, Tl +1, Cu +1 and O -2. This lists ways in which its elements can be arranged on one framework, each relaxed, atoms and cell together. These energies come from a learned interatomic potential, not from DFT, and are for static structures at zero pressure.

Framework F2 was taken from state S4. In its cell of 42 atoms, Na, K, Cu and Tl share sites, which gives 180 arrangements. With the shared sites taken as alike it has space group Cm, and 2 symmetry operations map the cell on itself. Symmetry leaves 180 distinct ones, and all were relaxed. In 151 the atoms left the framework as they relaxed.

The mean cell, in Å and degrees: a 6.730, b 10.368, c 10.372, α 103.9, β 100.7, γ 100.7
Its other atoms, in fractional coordinates:
Ca 0.519 0.827 0.186
Ca 0.847 0.849 0.494
Ca 0.186 0.160 0.520
Ca 0.519 0.186 0.827
Ca 0.847 0.494 0.849
Ca 0.186 0.520 0.160
Ta 0.011 0.819 0.194
Ta 0.349 0.858 0.486
Ta 0.683 0.152 0.524
Ta 0.012 0.194 0.819
Ta 0.348 0.486 0.858
Ta 0.683 0.524 0.152
O 0.490 0.245 0.468
O 0.888 0.443 0.224
O 0.260 0.741 0.294
O 0.142 0.782 0.563
O 0.438 0.046 0.607
O 0.928 0.632 0.070
O 0.103 0.941 0.380
O 0.224 0.891 0.109
O 0.142 0.563 0.782
O 0.549 0.775 0.560
O 0.928 0.070 0.632
O 0.815 0.116 0.903
O 0.103 0.380 0.941
O 0.593 0.963 0.405
O 0.778 0.270 0.719
O 0.888 0.224 0.443
O 0.815 0.903 0.116
O 0.224 0.109 0.890
O 0.593 0.405 0.963
O 0.490 0.468 0.245
O 0.778 0.719 0.270
O 0.260 0.294 0.741
O 0.438 0.607 0.046
O 0.549 0.560 0.775
The shared sites:
1 0.777 0.446 0.446
2 0.236 0.009 0.009
3 0.285 0.785 0.784
4 0.344 0.528 0.528
5 0.895 0.177 0.177
6 0.800 0.870 0.870

Each line gives the elements on the shared sites in that order, the space group before relaxing if it isn't P1, the number of arrangements that symmetry makes the same as this one, the relaxed volume in Å³/atom, and the energy in meV per atom above the lowest state of K2NaCa6Ta6Tl2CuO24 that the search found. These are the 100 lowest of the 180, in no order.

Tl K Na Cu K Tl, Cm, ×1, 15.88, +14.3, left the framework
Na Tl Tl Cu K K, Cm, ×1, 16.01, +15.5, left the framework
Tl K Cu K Tl Na, Cm, ×1, 15.73, +13.8, left the framework
K Cu Tl K Na Tl, Cm, ×1, 15.73, +10.4
Na Tl K K Tl Cu, Cm, ×1, 15.96, +10.0, left the framework
Cu K Tl Na Tl K, Cm, ×1, 15.77, +13.3, left the framework
K K Na Tl Tl Cu, Cm, ×1, 15.80, +13.9, left the framework
Tl K K Tl Cu Na, Cm, ×1, 15.91, +2.3, left the framework
K Cu Na Tl K Tl, Cm, ×1, 16.06, +12.5
Na Cu Tl K Tl K, Cm, ×1, 15.99, +6.2, left the framework
Tl K K Cu Tl Na, Cm, ×1, 15.91, +13.5, left the framework
Na K K Tl Cu Tl, Cm, ×1, 15.80, +10.9, left the framework
Cu K Na Tl Tl K, Cm, ×1, 16.00, +6.2, left the framework
K K Tl Na Tl Cu, Cm, ×1, 16.02, +6.7, left the framework
K Cu Tl Na K Tl, Cm, ×1, 15.96, +10.0
Na K Cu K Tl Tl, Cm, ×1, 15.77, +14.0, left the framework
K Tl K Cu Tl Na, Cm, ×1, 15.89, +5.4, left the framework
Tl K Na K Cu Tl, Cm, ×1, 15.87, +13.7, left the framework
Na Tl Tl K Cu K, Cm, ×1, 15.94, +14.6, left the framework
Na K Cu Tl K Tl, Cm, ×1, 15.87, +11.1, left the framework
Tl K Cu Tl K Na, Cm, ×1, 15.72, +12.4, left the framework
K Tl Na Cu K Tl, Cm, ×1, 15.79, +10.9, left the framework
Cu Na Tl K Tl K, Cm, ×1, 15.91, +11.9, left the framework
Na Cu Tl Tl K K, Cm, ×1, 15.98, +6.2
K Tl K Tl Cu Na, Cm, ×1, 15.99, +6.9, left the framework
K Tl Na Tl K Cu, Cm, ×1, 15.79, +13.9, left the framework
Tl Cu Na K K Tl, Cm, ×1, 15.96, +10.3
Tl K Na K Tl Cu, Cm, ×1, 15.85, +16.3, left the framework
K K Tl Cu Na Tl, Cm, ×1, 15.75, +7.7, left the framework
Tl Na Cu K Tl K, Cm, ×1, 15.84, +13.6, left the framework
K Tl Tl K Na Cu, Cm, ×1, 15.87, +13.9, left the framework
Na Cu K K Tl Tl, Cm, ×1, 16.09, +13.9
K Tl Tl Na K Cu, Cm, ×1, 16.10, +13.9, left the framework
Na K Tl Tl Cu K, Cm, ×1, 15.94, +15.1, left the framework
Na Tl Cu K K Tl, Cm, ×1, 15.96, +5.0, left the framework
Cu Tl Tl K Na K, Cm, ×1, 15.55, +15.3, left the framework
Tl Na K Cu Tl K, Cm, ×1, 15.95, +15.0, left the framework
Tl Tl K Cu K Na, Cm, ×1, 15.82, +11.7, left the framework
Tl K Cu Tl Na K, Cm, ×1, 15.75, +7.7, left the framework
K Na Tl Cu K Tl, Cm, ×1, 15.79, +9.9, left the framework
K K Na Tl Cu Tl, Cm, ×1, 15.78, +10.9, left the framework
Tl K Tl Na K Cu, Cm, ×1, 15.95, +16.1, left the framework
Cu Tl Na K Tl K, Cm, ×1, 15.97, +1.2, left the framework
K Tl Na K Tl Cu, Cm, ×1, 15.77, +16.6, left the framework
Cu K Tl K Tl Na, Cm, ×1, 15.76, +13.6, left the framework
Tl Tl K K Cu Na, Cm, ×1, 16.01, +12.3, left the framework
Tl K Cu Na Tl K, Cm, ×1, 15.77, +10.6, left the framework
K K Tl Na Cu Tl, Cm, ×1, 15.89, +5.5, left the framework
Na Cu K Tl K Tl, Cm, ×1, 16.02, +12.4
Tl Na Cu Tl K K, Cm, ×1, 15.90, +2.3, left the framework
Na K K Tl Tl Cu, Cm, ×1, 15.97, +11.2, left the framework
K K Na Cu Tl Tl, Cm, ×1, 15.89, +15.5, left the framework
Na Tl K Tl Cu K, Cm, ×1, 15.87, +14.3, left the framework
K Cu Tl Tl K Na, Cm, ×1, 15.99, +14.0
Tl Na K Cu K Tl, Cm, ×1, 15.96, +7.1, left the framework
Na Tl Cu K Tl K, Cm, ×1, 15.92, +4.3, left the framework
Tl K Tl Cu K Na, Cm, ×1, 15.88, +11.2, left the framework
K Na K Tl Tl Cu, Cm, ×1, 15.89, +13.9, left the framework
Tl K K Na Cu Tl, Cm, ×1, 15.87, +7.3, left the framework
Cu Na K Tl Tl K, Cm, ×1, 15.83, +11.3, left the framework
Tl Na Cu K K Tl, Cm, ×1, 15.96, +7.1, left the framework
Na K Tl Cu K Tl, Cm, ×1, 15.89, +10.2, left the framework
K Tl K Cu Na Tl, Cm, ×1, 15.78, +10.9, left the framework
Tl Cu Na K Tl K, Cm, ×1, 15.92, +15.1
Tl K K Cu Na Tl, Cm, ×1, 15.74, +14.6, left the framework
Tl Cu Tl K Na K, Cm, ×1, 15.75, +13.3
Tl K Tl K Cu Na, Cm, ×1, 15.94, +11.2, left the framework
Na Cu K Tl Tl K, Cm, ×1, 15.96, +16.1
Tl K Cu Na K Tl, Cm, ×1, 15.86, +14.1, left the framework
Tl Cu Na Tl K K, Cm, ×1, 15.94, +10.6
Tl Tl K K Na Cu, Cm, ×1, 16.05, +12.5, left the framework
Tl K Cu K Na Tl, Cm, ×1, 15.74, +14.6, left the framework
Cu Tl Na K K Tl, Cm, ×1, 15.79, +15.1, left the framework
Tl Tl K Na K Cu, Cm, ×1, 16.03, +12.4, left the framework
Na Tl Cu Tl K K, Cm, ×1, 16.02, +6.7, left the framework
Tl Cu Tl Na K K, Cm, ×1, 15.89, +13.2
Na K Tl K Cu Tl, Cm, ×1, 15.83, +15.1, left the framework
K Tl Tl Cu K Na, Cm, ×1, 15.87, +7.3, left the framework
K Na Tl Cu Tl K, Cm, ×1, 15.94, +11.2, left the framework
Cu K Tl K Na Tl, Cm, ×1, 15.53, +15.9, left the framework
Tl K Na Tl Cu K, Cm, ×1, 15.75, +7.7, left the framework
K Tl K Na Tl Cu, Cm, ×1, 15.96, +1.2, left the framework
Tl Cu Tl K K Na, Cm, ×1, 15.92, +11.9
Na Cu Tl K K Tl, Cm, ×1, 15.96, +1.2
K Tl Tl Cu Na K, Cm, ×1, 15.87, +13.7, left the framework
Tl K K Tl Na Cu, Cm, ×1, 15.95, +10.6, left the framework
Cu Tl K Na Tl K, Cm, ×1, 15.72, +10.5, left the framework
K Tl K Tl Na Cu, Cm, ×1, 15.97, +11.8, left the framework
K Na K Tl Cu Tl, Cm, ×1, 15.73, +15.2, left the framework
Tl K Tl Cu Na K, Cm, ×1, 15.78, +14.4, left the framework
Cu Na Tl K K Tl, Cm, ×1, 15.81, +15.4, left the framework
K Tl Na Cu Tl K, Cm, ×1, 15.82, +15.2, left the framework
K K Tl Tl Cu Na, Cm, ×1, 15.94, +15.1, left the framework
K Cu Tl Tl Na K, Cm, ×1, 15.80, +15.2
Na K Cu Tl Tl K, Cm, ×1, 15.82, +8.7, left the framework
K K Tl Cu Tl Na, Cm, ×1, 15.91, +10.0, left the framework
Cu K Na K Tl Tl, Cm, ×1, 15.99, +6.2, left the framework
K Na K Cu Tl Tl, Cm, ×1, 15.90, +7.9, left the framework
K K Cu Tl Na Tl, Cm, ×1, 15.79, +14.4, left the framework
Tl K K Na Tl Cu, Cm, ×1, 16.01, +6.0, left the framework

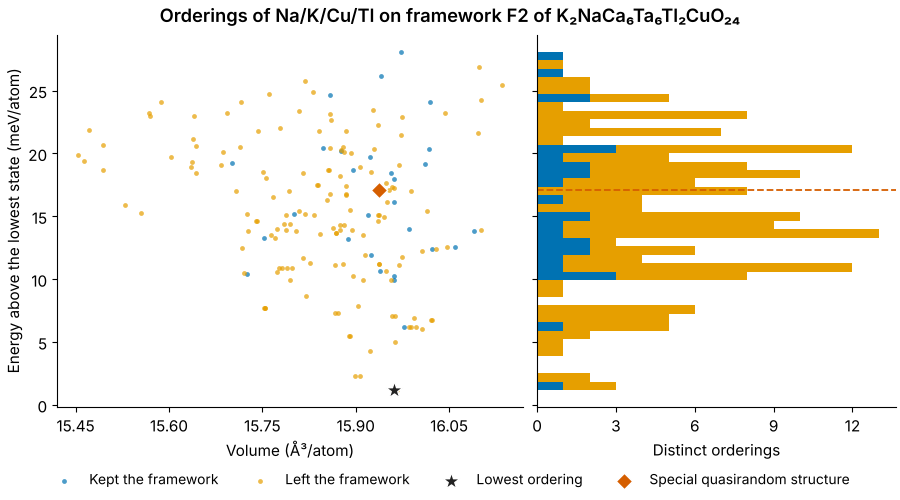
The 180 distinct orderings of Na/K/Cu/Tl in the 42-atom cell of framework F2 lie from +1.2 to +28.1 meV/atom once relaxed. The special quasirandom structure lies at +17.1. The mean over all arrangements is +15.4. In 151 the atoms left the framework.
